# Inelastic neutron scattering: RbYbAu3, polymorph S17

The nominal charges in RbYbAu3 are Rb +1, Yb +2 and Au -1.

The phonons here are calculated in the learned interatomic potential that was used for the structure search.

A neutron that creates a phonon loses that phonon's energy, so the scattering at each momentum transfer Q maps the spectrum. For one mode of angular frequency ω and eigenvector e, the strength is |Σ b·exp(−Q·U·Q/2)·(Q·e)/√m|²·(n + 1)·ħ/(2ω). Σ runs over the primitive cell's N atoms, b is the natural element's coherent scattering length in pymatgen's table, U the atom's mean square displacement, m its mass and n the mode's occupation. The dynamical matrix is taken at Q with the atoms' positions in its phases, so e already holds the phase factor through which the atoms interfere. S(Q, E) is the sum of the strengths in an energy bin, averaged over the directions of Q, and divided by N and by the bin's width. Modes under 0.1 THz are left out.

## Polymorph S17

The phonons are the learned potential's, from a supercell of 1380 atoms. In each of 40 shells of Q, 0.25 1/Å thick, 100 vectors were drawn at random. The table gives S(Q, E) in thousandths of fm² per meV and atom, averaged over ranges of Q in 1/Å. Empty rows are skipped. Below the optical modes the scattering comes from few of the vectors, and is the least sure. Warming fills the low modes, but its thermal factor also weakens every one-phonon line, so the warm spectrum can lie under the cold one at high energies.

| Energy (meV) | 20 K, Q 0 to 2 | 20 K, Q 2 to 4 | 20 K, Q 4 to 6 | 20 K, Q 6 to 8 | 20 K, Q 8 to 10 | 300 K, Q 2 to 10 |
| --- | --- | --- | --- | --- | --- | --- |
| 0.0 to 0.5 | 0.3 | 0.0 | 16.4 | 135.4 | 90.0 | 331.6 |
| 0.5 to 0.9 | 5.4 | 221.3 | 244.3 | 508.2 | 1595.9 | 3325.9 |
| 0.9 to 1.4 | 3.8 | 16.5 | 256.0 | 250.2 | 776.0 | 1517.6 |
| 1.4 to 1.9 | 2.0 | 41.6 | 139.9 | 188.0 | 425.5 | 891.5 |
| 1.9 to 2.4 | 1.7 | 54.2 | 133.8 | 177.9 | 412.7 | 789.5 |
| 2.4 to 2.8 | 1.7 | 45.9 | 124.4 | 207.1 | 432.2 | 710.5 |
| 2.8 to 3.3 | 5.0 | 120.3 | 378.2 | 701.9 | 952.2 | 1739.1 |
| 3.3 to 3.8 | 15.4 | 272.4 | 642.7 | 1228.2 | 1916.1 | 2777.0 |
| 3.8 to 4.2 | 3.5 | 52.3 | 128.8 | 240.8 | 472.6 | 601.6 |
| 4.2 to 4.7 | 6.7 | 62.4 | 178.0 | 311.4 | 467.8 | 627.2 |
| 4.7 to 5.2 | 9.9 | 159.7 | 441.1 | 724.2 | 1125.2 | 1430.1 |
| 5.2 to 5.7 | 13.0 | 157.5 | 448.9 | 825.1 | 1276.2 | 1357.3 |
| 5.7 to 6.1 | 9.1 | 135.4 | 386.7 | 680.8 | 1101.0 | 1189.7 |
| 6.1 to 6.6 | 17.8 | 110.2 | 362.1 | 625.4 | 939.7 | 830.4 |
| 6.6 to 7.1 | 18.0 | 123.3 | 352.5 | 586.0 | 909.8 | 651.9 |
| 7.1 to 7.6 | 10.3 | 64.2 | 183.6 | 301.3 | 402.3 | 301.9 |
| 7.6 to 8.0 | 8.5 | 52.6 | 112.6 | 192.3 | 265.3 | 197.4 |
| 8.0 to 8.5 | 13.6 | 110.2 | 253.4 | 506.1 | 672.5 | 451.4 |
| 8.5 to 9.0 | 7.0 | 62.4 | 164.0 | 289.7 | 412.9 | 321.7 |
| 9.0 to 9.4 | 11.1 | 115.4 | 243.1 | 491.4 | 720.8 | 502.7 |
| 9.4 to 9.9 | 13.8 | 135.7 | 323.3 | 571.7 | 836.0 | 667.3 |
| 9.9 to 10.4 | 15.2 | 130.1 | 347.1 | 623.9 | 1016.4 | 779.3 |
| 10.4 to 10.9 | 8.7 | 64.9 | 188.8 | 367.9 | 515.5 | 425.8 |
| 10.9 to 11.3 | 14.4 | 78.8 | 217.5 | 408.7 | 628.6 | 482.8 |
| 11.3 to 11.8 | 15.5 | 76.1 | 198.6 | 386.8 | 623.7 | 445.7 |
| 11.8 to 12.3 | 10.8 | 53.6 | 147.8 | 284.0 | 388.6 | 304.8 |
| 12.3 to 12.7 | 7.0 | 41.8 | 104.0 | 197.3 | 299.0 | 215.5 |
| 12.7 to 13.2 | 5.3 | 34.1 | 89.2 | 173.7 | 270.5 | 184.3 |
| 13.2 to 13.7 | 9.3 | 42.6 | 114.7 | 226.4 | 347.0 | 227.9 |
| 13.7 to 14.2 | 1.0 | 3.3 | 8.1 | 12.1 | 26.2 | 14.7 |
| 14.2 to 14.6 | 2.0 | 6.6 | 20.1 | 32.7 | 78.3 | 37.6 |
| 14.6 to 15.1 | 3.7 | 18.5 | 42.2 | 94.6 | 152.3 | 87.3 |
| 15.1 to 15.6 | 5.2 | 20.6 | 47.0 | 100.4 | 158.3 | 91.6 |
| 15.6 to 16.0 | 6.8 | 26.8 | 52.5 | 114.1 | 156.0 | 98.8 |
| 16.0 to 16.5 | 5.1 | 15.7 | 46.6 | 99.0 | 136.5 | 79.0 |
| 16.5 to 17.0 | 4.6 | 14.3 | 41.6 | 89.9 | 140.3 | 74.8 |
| 17.0 to 17.5 | 9.8 | 37.7 | 96.4 | 162.4 | 276.4 | 146.3 |
| 17.5 to 17.9 | 4.7 | 18.8 | 49.2 | 82.3 | 146.2 | 76.1 |
| 17.9 to 18.4 | 1.6 | 6.6 | 17.5 | 28.6 | 50.9 | 27.3 |

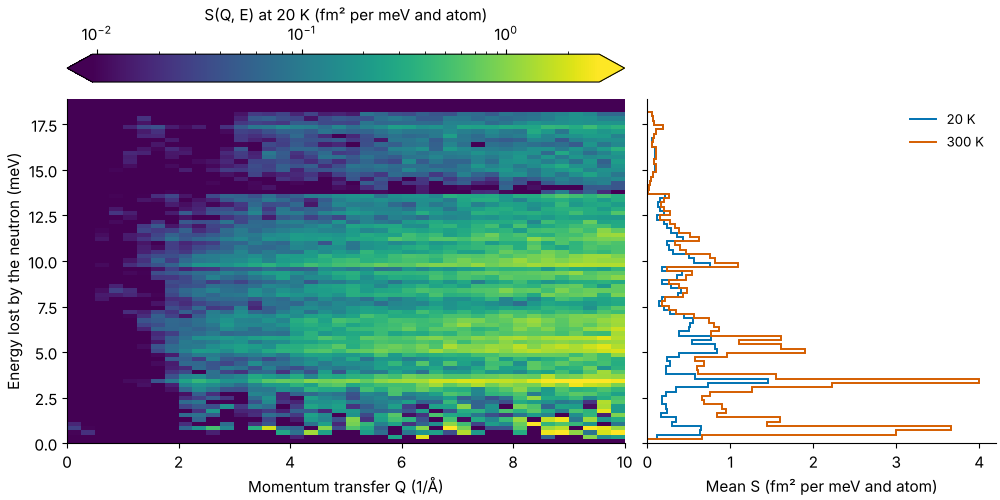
The coherent one-phonon scattering by a powder of S17 at 20 K (left, on a logarithmic scale), and its mean over Q from 2 to 10 1/Å at two temperatures (right). The speckle comes from sampling 100 vectors in each shell of Q.

These are the peaks of the mean spectrum at 20 K. A peak is a bin, 0.24 meV wide, that stands over three combined standard errors above the dip between it and any higher one. The search starts after the first bin that lies wholly above 0.1 THz, and at most the ten highest are listed.

| Energy (meV) | THz | S (fm² per meV and atom) | Standard error of S over ten batches of directions |
| --- | --- | --- | --- |
| 3.4 | 0.83 | 1.4560 | ±0.0511 |
| 5.1 | 1.23 | 0.8430 | ±0.0242 |
| 5.8 | 1.40 | 0.7712 | ±0.0189 |
| 6.7 | 1.63 | 0.5467 | ±0.0239 |
| 8.4 | 2.03 | 0.4061 | ±0.0178 |
| 9.3 | 2.25 | 0.4225 | ±0.0198 |
| 9.8 | 2.37 | 0.7522 | ±0.0208 |
| 11.2 | 2.71 | 0.4298 | ±0.0122 |
| 12.6 | 3.05 | 0.2037 | ±0.0120 |
| 13.6 | 3.28 | 0.2096 | ±0.0156 |

## Limits

As a test, six supercells were drawn from the harmonic phonons' own distribution of displacements, with zero-point motion. This is the rms force that the harmonic constants miss in them, as a share of the whole, at the first of 100, 300 and 600 K where it passes 40%. The test's supercell is smaller than the phonons', and has harmonic constants of its own. A large share need not shift an element's mean frequency much.

| T (K) | All atoms of S17 | Rb | Yb | Au |
| --- | --- | --- | --- | --- |
| 600 | 50% | 49% | 41% | 52% |

The bars cover the sampling alone. Incoherent scattering, absorption, scattering by several phonons and the modes' widths are left out, as is which Q and E an instrument can reach. For these phonons DFT's structure of S17 was relaxed afresh in the learned potential, which changed it by −2.3% in volume and up to 0.31 Å in an atom's place. The phonons are those of the result, which can differ from the search's structure too. With the force constants interpolated between the supercell's own wave vectors, S17 has imaginary modes down to 0.02i THz, which are left out of any sum that meets them. They may be artefacts of that interpolation. In S17 50% of the rms force at 600 K isn't harmonic, so its values at that temperature and above are rough. No separate long-range electric term is added to the phonons, so the splitting of longitudinal from transverse optical modes is missing at Γ and rough near it.

Relaxed in the learned potential, S17 has the same structure as S2, with no atom over 0.02 Å from its counterpart. So these values are that one structure's, and can't tell those polymorphs apart.
